# Inelastic neutron scattering: K2Tl2Ag2Sn9Au3Cl27, polymorph S6

The nominal charges in K2Tl2Ag2Sn9Au3Cl27 are K +1, Tl +1, Ag +1, Sn +2, Au +1 and Cl -1.

The phonons here are calculated in the learned interatomic potential that was used for the structure search.

A neutron that creates a phonon loses that phonon's energy, so the scattering at each momentum transfer Q maps the spectrum. For one mode of angular frequency ω and eigenvector e, the strength is |Σ b·exp(−Q·U·Q/2)·(Q·e)/√m|²·(n + 1)·ħ/(2ω). Σ runs over the primitive cell's N atoms, b is the natural element's coherent scattering length in pymatgen's table, U the atom's mean square displacement, m its mass and n the mode's occupation. The dynamical matrix is taken at Q with the atoms' positions in its phases, so e already holds the phase factor through which the atoms interfere. S(Q, E) is the sum of the strengths in an energy bin, averaged over the directions of Q, and divided by N and by the bin's width. Modes under 0.1 THz are left out.

## Polymorph S6

The phonons are the learned potential's, from a supercell of 1575 atoms. In each of 40 shells of Q, 0.25 1/Å thick, 100 vectors were drawn at random. The table gives S(Q, E) in thousandths of fm² per meV and atom, averaged over ranges of Q in 1/Å. Empty rows are skipped. Below the optical modes the scattering comes from few of the vectors, and is the least sure. Warming fills the low modes, but its thermal factor also weakens every one-phonon line, so the warm spectrum can lie under the cold one at high energies.

| Energy (meV) | 20 K, Q 0 to 2 | 20 K, Q 2 to 4 | 20 K, Q 4 to 6 | 20 K, Q 6 to 8 | 20 K, Q 8 to 10 | 300 K, Q 2 to 10 |
| --- | --- | --- | --- | --- | --- | --- |
| 0.0 to 1.2 | 22.1 | 220.1 | 373.2 | 669.4 | 952.4 | 973.4 |
| 1.2 to 2.3 | 20.2 | 271.6 | 632.8 | 1014.4 | 1473.4 | 1538.7 |
| 2.3 to 3.5 | 31.0 | 347.4 | 828.9 | 1342.2 | 1921.8 | 1469.8 |
| 3.5 to 4.7 | 24.1 | 244.1 | 597.3 | 982.1 | 1329.8 | 893.3 |
| 4.7 to 5.8 | 22.7 | 209.9 | 508.7 | 822.1 | 1128.4 | 634.2 |
| 5.8 to 7.0 | 23.4 | 196.6 | 469.7 | 765.7 | 1059.3 | 526.0 |
| 7.0 to 8.2 | 17.7 | 145.4 | 344.4 | 571.7 | 775.6 | 345.3 |
| 8.2 to 9.3 | 20.9 | 163.1 | 380.4 | 648.1 | 876.3 | 339.9 |
| 9.3 to 10.5 | 16.5 | 123.8 | 311.1 | 513.9 | 684.9 | 239.6 |
| 10.5 to 11.6 | 15.7 | 115.2 | 280.1 | 458.1 | 620.7 | 206.0 |
| 11.6 to 12.8 | 13.6 | 94.7 | 230.4 | 365.2 | 505.3 | 156.8 |
| 12.8 to 14.0 | 13.1 | 90.8 | 224.7 | 378.3 | 501.8 | 145.5 |
| 14.0 to 15.1 | 13.1 | 86.6 | 214.9 | 358.8 | 480.2 | 129.2 |
| 15.1 to 16.3 | 12.4 | 82.3 | 194.8 | 334.7 | 447.0 | 110.5 |
| 16.3 to 17.5 | 12.7 | 78.1 | 193.1 | 324.1 | 437.8 | 106.7 |
| 17.5 to 18.6 | 6.8 | 41.3 | 97.1 | 172.0 | 240.8 | 51.9 |
| 18.6 to 19.8 | 6.0 | 38.5 | 91.8 | 154.5 | 211.7 | 52.0 |
| 19.8 to 21.0 | 6.4 | 41.2 | 97.7 | 167.8 | 236.2 | 54.1 |
| 21.0 to 22.1 | 4.3 | 29.2 | 65.9 | 116.1 | 158.1 | 32.7 |
| 22.1 to 23.3 | 5.6 | 32.8 | 79.6 | 136.2 | 195.2 | 39.6 |
| 23.3 to 24.5 | 5.7 | 32.6 | 81.4 | 137.7 | 194.1 | 38.1 |
| 25.6 to 26.8 | 1.8 | 9.8 | 25.0 | 42.1 | 61.3 | 12.2 |
| 26.8 to 28.0 | 1.5 | 9.1 | 24.1 | 40.7 | 60.2 | 12.7 |
| 28.0 to 29.1 | 0.0 | 0.1 | 0.4 | 0.7 | 0.7 | 0.2 |
| 29.1 to 30.3 | 1.4 | 8.4 | 21.9 | 37.6 | 53.9 | 10.9 |
| 32.6 to 33.8 | 2.6 | 14.7 | 37.2 | 66.1 | 94.0 | 19.8 |
| 33.8 to 34.9 | 1.7 | 8.5 | 21.6 | 40.6 | 57.2 | 10.3 |
| 34.9 to 36.1 | 3.3 | 18.1 | 48.7 | 83.4 | 113.9 | 20.1 |
| 36.1 to 37.3 | 3.8 | 19.4 | 52.6 | 91.1 | 128.3 | 23.2 |
| 37.3 to 38.4 | 4.7 | 26.1 | 68.7 | 121.8 | 162.7 | 27.5 |
| 38.4 to 39.6 | 2.4 | 13.0 | 35.4 | 60.1 | 80.6 | 13.2 |
| 39.6 to 40.8 | 2.2 | 11.6 | 29.6 | 52.8 | 73.0 | 11.6 |
| 40.8 to 41.9 | 2.4 | 11.0 | 29.2 | 51.2 | 68.7 | 11.6 |
| 41.9 to 43.1 | 2.2 | 10.6 | 29.1 | 48.8 | 65.7 | 10.7 |
| 43.1 to 44.3 | 1.1 | 5.4 | 14.5 | 26.9 | 35.0 | 5.4 |
| 44.3 to 45.4 | 1.1 | 5.2 | 13.4 | 23.3 | 31.7 | 5.1 |

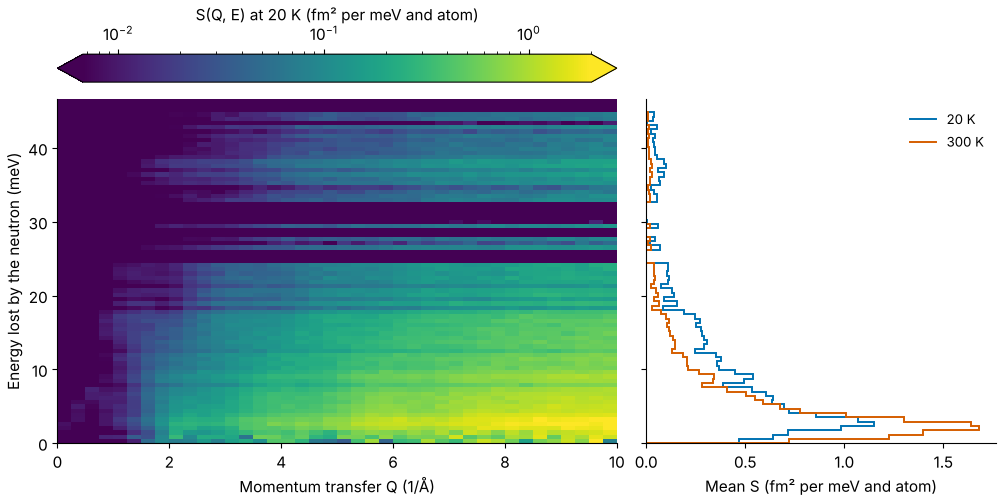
The coherent one-phonon scattering by a powder of S6 at 20 K (left, on a logarithmic scale), and its mean over Q from 2 to 10 1/Å at two temperatures (right). The speckle comes from sampling 100 vectors in each shell of Q.

These are the peaks of the mean spectrum at 20 K. A peak is a bin, 0.58 meV wide, that stands over three combined standard errors above the dip between it and any higher one. The search starts after the first bin that lies wholly above 0.1 THz, and at most the ten highest are listed.

| Energy (meV) | THz | S (fm² per meV and atom) | Standard error of S over ten batches of directions |
| --- | --- | --- | --- |
| 2.6 | 0.63 | 1.1511 | ±0.0141 |
| 9.0 | 2.18 | 0.5407 | ±0.0040 |
| 13.7 | 3.31 | 0.3058 | ±0.0025 |
| 16.6 | 4.01 | 0.2719 | ±0.0029 |
| 18.9 | 4.58 | 0.1561 | ±0.0022 |
| 20.1 | 4.86 | 0.1401 | ±0.0012 |
| 22.4 | 5.42 | 0.1170 | ±0.0014 |
| 24.2 | 5.84 | 0.1117 | ±0.0013 |
| 36.4 | 8.80 | 0.0876 | ±0.0010 |
| 37.6 | 9.08 | 0.0975 | ±0.0017 |

## Limits

As a test, six supercells were drawn from the harmonic phonons' own distribution of displacements, with zero-point motion. This is the rms force that the harmonic constants miss in them, as a share of the whole, at the first of 100, 300 and 600 K where it passes 40%. The test's supercell is smaller than the phonons', and has harmonic constants of its own. A large share need not shift an element's mean frequency much.

| T (K) | All atoms of S6 | Cl | K | Ag | Sn | Au | Tl |
| --- | --- | --- | --- | --- | --- | --- | --- |
| 100 | 22% | 23% | 35% | 41% | 20% | 17% | 32% |
| 300 | 45% | 47% | 66% | 68% | 38% | 31% | 54% |

The bars cover the sampling alone. Incoherent scattering, absorption, scattering by several phonons and the modes' widths are left out, as is which Q and E an instrument can reach. With the force constants interpolated between the supercell's own wave vectors, S6 has imaginary modes down to 0.31i THz, which are left out of any sum that meets them. At q = (1/2, 1/2, 1/2) in the conventional cell's reciprocal axes, interpolation gives 0.30i THz, and a supercell that holds that wave vector gives 0.32i THz. So the structure may distort when cold, and values that hang on the lowest modes are unsure. In S6 45% of the rms force at 300 K isn't harmonic, so its values at that temperature and above are rough. For Ag in S6 41% of the rms force isn't harmonic at 100 K, so that element's motion is rough from there. No separate long-range electric term is added to the phonons, so the splitting of longitudinal from transverse optical modes is missing at Γ and rough near it.
